# The search for the structures of KRb3Ca6Au2F18

The nominal charges in KRb3Ca6Au2F18 are K +1, Rb +1, Ca +2, Au +1 and F -1. A search relaxed 32789 starts, in cells of up to 60 atoms, and found 3444 distinct states, numbered from the lowest. These energies come from a learned interatomic potential, not from DFT, and are for static structures at zero pressure. They are in meV per atom above the lowest state. A structure is given by its space group, its conventional cell in Å and degrees, and one atom of each site, with its Wyckoff position and fractional coordinates. Wave vectors and meshes refer to the primitive cell that was calculated, which isn't always the one printed. An atom's neighbours are those within 1.2 times the distance of its nearest, with each distance scaled by the two atoms' covalent radii, and any within the sum of those radii.

## The course of the search

Of the states, 56 lie within 5 meV/atom of the lowest, 177 within 10, 987 within 25, 2616 within 50 and 3352 within 100. After the first search, 3 more lineages each began from starts of their own, and then all were merged. Before the merger the first search ended at +20.1 meV/atom, and the others at +20.1, +3.3 and +20.1. No start reached the lowest state directly: it came from changing or reordering another, so a lower state may well exist. Within 50 meV/atom of it, starts reached 2590 states, 1983 of them only once and 187 twice. By the Chao1 estimate about 10453 more in that range were missed.

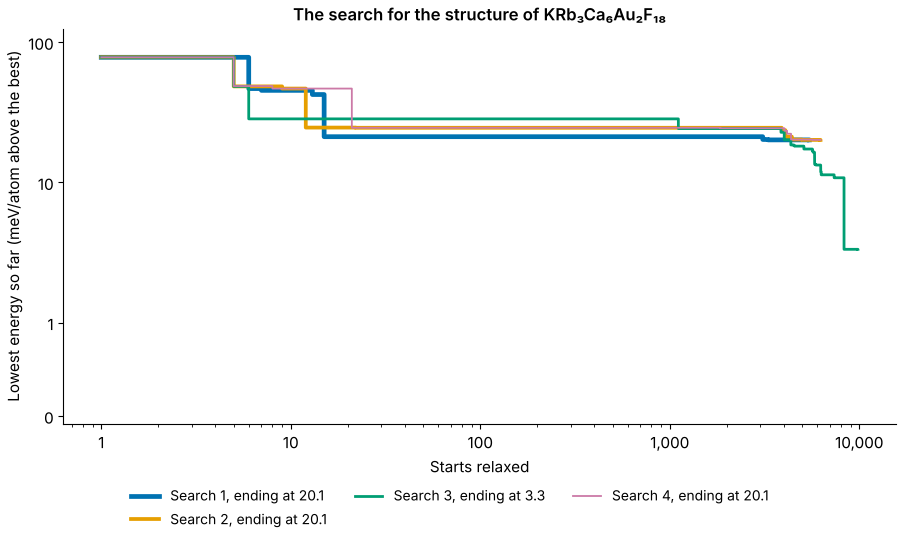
The lowest energy against the number of starts in 4 independent searches, which ended at 20.1, 20.1, 3.3 and 20.1 meV/atom above the lowest state. They were then merged, and 4,950 more starts, not shown, lowered it by 3.2 meV/atom. The energy axis is linear up to 1 meV/atom and logarithmic above.

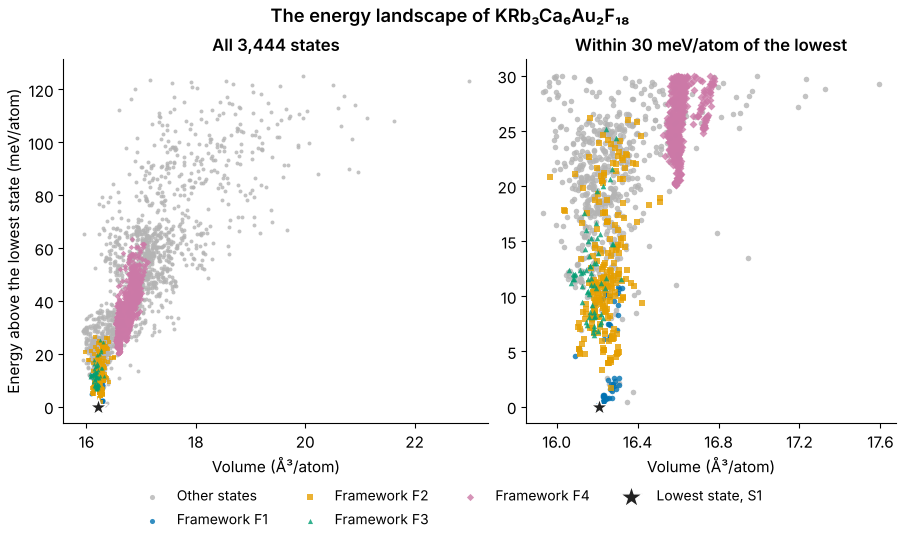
The energy and volume of the 3,444 states that the search relaxed fully, of which 1,442 lie within 30 meV/atom of the lowest. The lowest, S1, has space group P21 and 16.21 Å³/atom. Only the lower starts were followed to the end, so high states are under-counted. A framework's colour marks any state that loosely matches its geometry, in a cell of any size.

## The low-lying structures

S1, with 60 atoms in the cell that was calculated:
P21; a 3.548, b 22.432, c 12.222, α 90.0, β 91.3, γ 90.0
K 2a 0.885 0.106 0.753
Rb 2a 0.010 0.445 0.739
Rb 2a 0.033 0.360 0.482
Rb 2a 0.020 0.115 0.254
Ca 2a 0.052 0.202 0.498
Ca 2a 0.517 0.273 0.743
Ca 2a 0.527 0.279 0.216
Ca 2a 0.019 0.357 0.981
Ca 2a 0.481 0.024 0.011
Ca 2a 0.007 0.190 0.993
Au 2a 0.397 0.027 0.518
Au 2a 0.558 0.449 0.253
F 2a 0.500 0.030 0.189
F 2a 0.408 0.028 0.823
F 2a 0.516 0.184 0.121
F 2a 0.513 0.370 0.865
F 2a 0.016 0.331 0.688
F 2a 0.496 0.173 0.882
F 2a 0.020 0.461 0.983
F 2a 0.522 0.367 0.317
F 2a 0.018 0.209 0.683
F 2a 0.551 0.161 0.406
F 2a 0.019 0.274 0.101
F 2a 0.537 0.264 0.537
F 2a 0.036 0.256 0.327
F 2a 0.521 0.450 0.556
F 2a 0.310 0.105 0.589
F 2a 0.009 0.271 0.882
F 2a 0.983 0.088 0.004
F 2a 0.526 0.360 0.095
Rb has 7 or 8 F at 2.61–3.12 Å; K has 6 F at 2.52–2.83 Å; Ca has 6 to 8 F at 2.19–2.63 Å; Au has 2 F at 1.98–2.01 Å.
Volume 16.21 Å³/atom. Energy 0.0 meV/atom.
By those neighbours, the Rb polyhedra share corners, edges and faces with one another and form chains; the K polyhedra share edges with one another and form chains; the Ca polyhedra share corners, edges and faces with one another and form a three-dimensional network; no two Au share an anion. All the bonds between cations and anions together form a three-dimensional network.

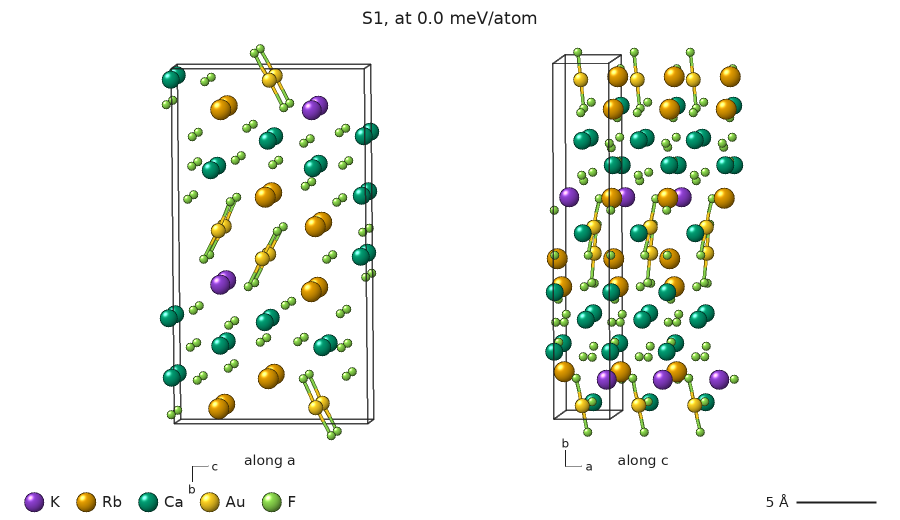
S1, at 0.0 meV/atom, seen along a (left) and along c (right), with its conventional cell outlined. The bonds of Rb, K and Ca are left out.

S2, with 60 atoms in the cell that was calculated:
P1; a 3.551, b 12.183, c 22.484, α 89.8, β 89.8, γ 88.6
K 0.225 0.210 0.356
K 0.372 0.482 0.107
Rb 0.271 0.990 0.945
Rb 0.294 0.248 0.863
Rb 0.122 0.983 0.602
Rb 0.283 0.475 0.615
Rb 0.251 0.462 0.444
Rb 0.241 0.983 0.115
Ca 0.319 0.236 0.705
Ca 0.784 0.988 0.775
Ca 0.790 0.513 0.780
Ca 0.280 0.749 0.857
Ca 0.739 0.714 0.522
Ca 0.266 0.736 0.690
Ca 0.209 0.225 0.202
Ca 0.733 0.946 0.279
Ca 0.742 0.469 0.275
Ca 0.241 0.708 0.357
Ca 0.780 0.739 0.024
Ca 0.255 0.721 0.190
Au 0.639 0.216 0.522
Au 0.818 0.476 0.950
Au 0.689 0.984 0.445
Au 0.863 0.247 0.029
F 0.760 0.535 0.529
F 0.647 0.901 0.521
F 0.777 0.607 0.685
F 0.774 0.865 0.870
F 0.280 0.041 0.832
F 0.754 0.845 0.673
F 0.281 0.746 0.961
F 0.783 0.413 0.869
F 0.295 0.050 0.710
F 0.817 0.329 0.666
F 0.281 0.629 0.774
F 0.804 0.192 0.766
F 0.299 0.402 0.761
F 0.781 0.172 0.952
F 0.535 0.162 0.603
F 0.269 0.848 0.771
F 0.241 0.721 0.587
F 0.787 0.635 0.861
F 0.851 0.551 0.029
F 0.762 0.918 0.030
F 0.766 0.611 0.173
F 0.734 0.823 0.360
F 0.733 0.054 0.364
F 0.745 0.849 0.184
F 0.239 0.707 0.460
F 0.242 0.411 0.331
F 0.224 0.056 0.257
F 0.711 0.133 0.162
F 0.251 0.608 0.271
F 0.723 0.263 0.265
F 0.243 0.410 0.210
F 0.738 0.276 0.441
F 0.948 0.317 0.107
F 0.241 0.829 0.274
F 0.278 0.733 0.088
F 0.747 0.591 0.369
Rb has 6 to 8 F at 2.61–3.10 Å; K has 7 or 8 F at 2.51–3.02 Å (uncounted ones from 3.09); Ca has 6 to 8 F at 2.18–2.60 Å; Au has 2 F at 1.98–2.00 Å.
Volume 16.21 Å³/atom. Energy +0.1 meV/atom.
By those neighbours, the Rb polyhedra share corners, edges and faces with one another and form chains; the K polyhedra share faces with one another and form chains; the Ca polyhedra share corners, edges and faces with one another and form a three-dimensional network; no two Au share an anion. All the bonds between cations and anions together form a three-dimensional network.

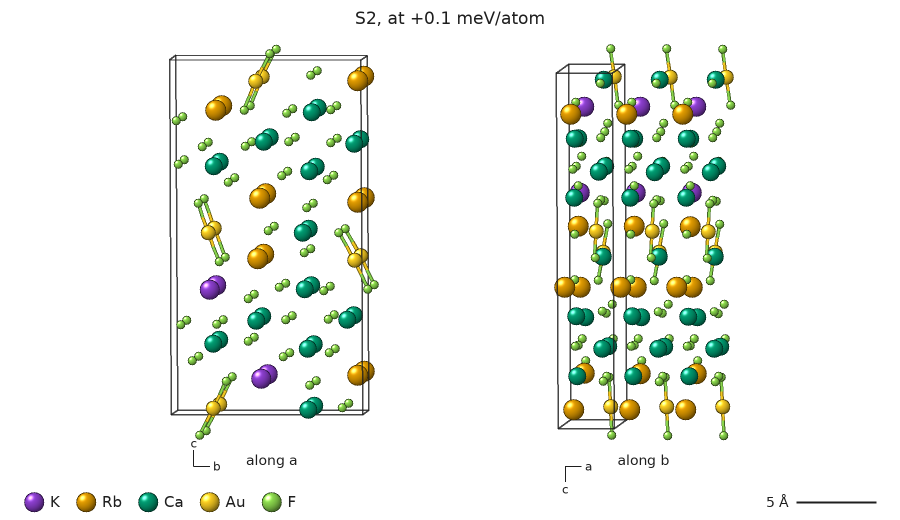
S2, at +0.1 meV/atom, seen along a (left) and along b (right), with its conventional cell outlined. The bonds of Rb, K and Ca are left out.

S3, with 60 atoms in the cell that was calculated:
P1; a 3.551, b 12.189, c 22.486, α 90.1, β 90.0, γ 91.4
K 0.459 0.019 0.642
K 0.368 0.250 0.397
Rb 0.488 0.765 0.556
Rb 0.630 0.753 0.897
Rb 0.477 0.246 0.886
Rb 0.510 0.236 0.058
Rb 0.533 0.980 0.143
Rb 0.519 0.753 0.387
Ca 0.439 0.008 0.794
Ca 0.972 0.761 0.724
Ca 0.968 0.283 0.720
Ca 0.478 0.520 0.644
Ca 0.020 0.484 0.978
Ca 0.495 0.506 0.810
Ca 0.553 0.996 0.301
Ca 0.028 0.714 0.225
Ca 0.018 0.241 0.230
Ca 0.519 0.478 0.145
Ca 0.977 0.510 0.478
Ca 0.507 0.490 0.312
Au 0.120 0.992 0.974
Au 0.930 0.242 0.552
Au 0.066 0.749 0.056
Au 0.883 0.019 0.478
F 0.000 0.305 0.972
F 0.108 0.671 0.978
F 0.983 0.377 0.815
F 0.984 0.637 0.632
F 0.474 0.818 0.668
F 0.008 0.614 0.828
F 0.477 0.518 0.541
F 0.968 0.175 0.633
F 0.465 0.822 0.789
F 0.942 0.103 0.833
F 0.478 0.399 0.726
F 0.953 0.966 0.733
F 0.458 0.172 0.738
F 0.973 0.950 0.557
F 0.224 0.933 0.893
F 0.490 0.620 0.730
F 0.518 0.490 0.914
F 0.970 0.405 0.639
F 0.894 0.322 0.474
F 0.997 0.689 0.472
F 0.997 0.380 0.328
F 0.026 0.592 0.143
F 0.022 0.815 0.137
F 0.016 0.619 0.319
F 0.521 0.479 0.041
F 0.515 0.186 0.173
F 0.536 0.825 0.247
F 0.051 0.905 0.342
F 0.510 0.380 0.232
F 0.037 0.036 0.240
F 0.519 0.181 0.294
F 0.020 0.054 0.053
F 0.789 0.085 0.399
F 0.519 0.599 0.229
F 0.479 0.503 0.415
F 0.012 0.363 0.133
Rb has 7 or 8 F at 2.60–3.16 Å (uncounted ones from 3.25); K has 6 or 8 F at 2.52–2.85 Å; Ca has 6 to 8 F at 2.18–2.64 Å; Au has 2 F at 1.98–2.01 Å.
Volume 16.22 Å³/atom. Energy +0.1 meV/atom.
By those neighbours, the Rb polyhedra share corners, edges and faces with one another and form chains; the K polyhedra share edges and faces with one another and form chains; the Ca polyhedra share corners, edges and faces with one another and form a three-dimensional network; no two Au share an anion. All the bonds between cations and anions together form a three-dimensional network.

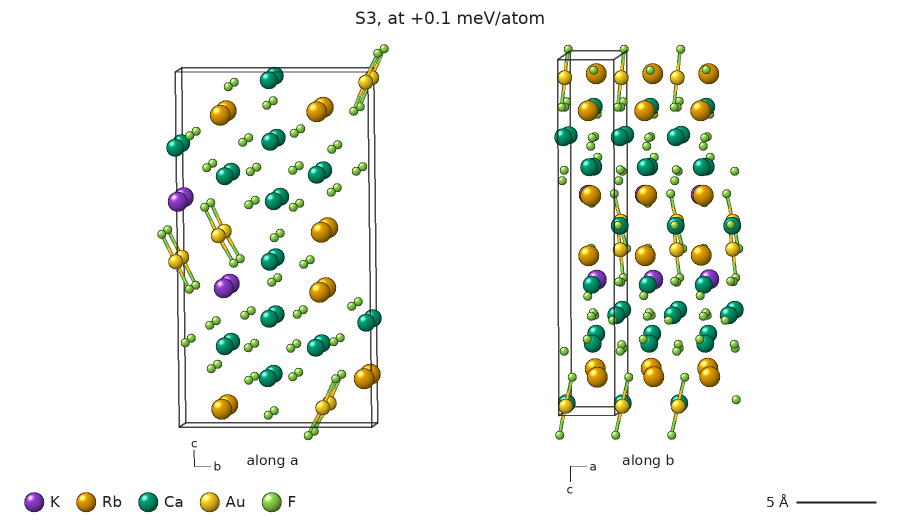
S3, at +0.1 meV/atom, seen along a (left) and along b (right), with its conventional cell outlined. The bonds of Rb, K and Ca are left out.

S4, with 60 atoms in the cell that was calculated:
P21; a 3.555, b 22.531, c 12.147, α 90.0, β 91.5, γ 90.0
K 2a 0.542 0.857 0.980
Rb 2a 0.513 0.943 0.233
Rb 2a 0.357 0.602 0.245
Rb 2a 0.523 0.614 0.754
Ca 2a 0.562 0.704 0.992
Ca 2a 0.028 0.775 0.238
Ca 2a 0.032 0.779 0.716
Ca 2a 0.523 0.856 0.478
Ca 2a 0.977 0.522 0.515
Ca 2a 0.506 0.689 0.493
Au 2a 0.873 0.522 0.012
Au 2a 0.077 0.945 0.755
F 2a 0.998 0.528 0.695
F 2a 0.881 0.522 0.328
F 2a 0.018 0.684 0.622
F 2a 0.017 0.868 0.361
F 2a 0.526 0.831 0.181
F 2a 0.993 0.672 0.384
F 2a 0.524 0.959 0.477
F 2a 0.032 0.866 0.825
F 2a 0.538 0.710 0.178
F 2a 0.059 0.665 0.898
F 2a 0.523 0.773 0.600
F 2a 0.048 0.766 0.033
F 2a 0.542 0.760 0.827
F 2a 0.027 0.942 0.047
F 2a 0.769 0.603 0.066
F 2a 0.511 0.770 0.379
F 2a 0.479 0.586 0.509
F 2a 0.030 0.860 0.594
Rb has 6 to 8 F at 2.61–3.05 Å; K has 8 F at 2.52–2.86 Å; Ca has 6 to 8 F at 2.18–2.58 Å; Au has 2 F at 1.98–2.00 Å.
Volume 16.21 Å³/atom. Energy +0.1 meV/atom.
By those neighbours, the Rb polyhedra share corners, edges and faces with one another and form chains; the K polyhedra share faces with one another and form chains; the Ca polyhedra share corners, edges and faces with one another and form a three-dimensional network; no two Au share an anion. All the bonds between cations and anions together form a three-dimensional network.

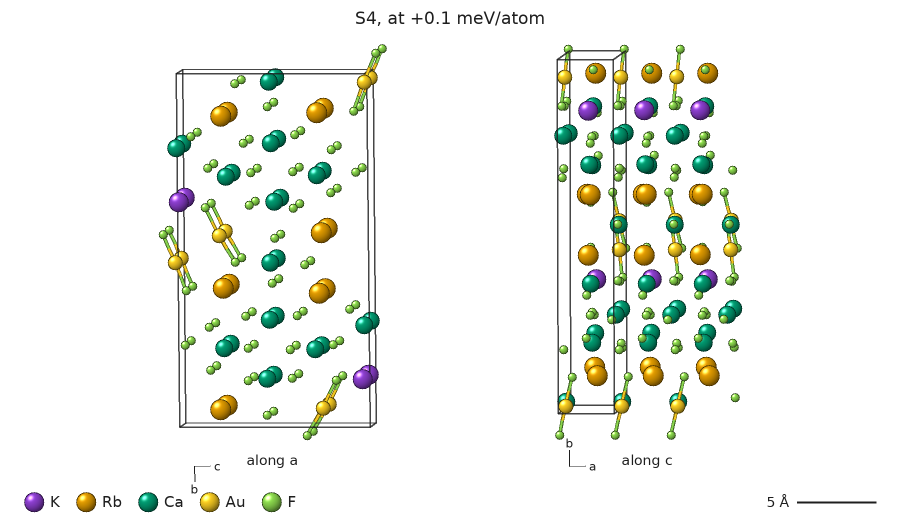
S4, at +0.1 meV/atom, seen along a (left) and along c (right), with its conventional cell outlined. The bonds of Rb, K and Ca are left out.

S5, with 60 atoms in the cell that was calculated:
Pm; a 12.207, b 3.563, c 22.561, α 90.0, β 91.6, γ 90.0
K 1b 0.502 0.500 0.439
K 1b 0.522 0.500 0.108
Rb 1b 0.024 0.500 0.942
Rb 1b 0.762 0.500 0.862
Rb 1b 0.032 0.500 0.603
Rb 1b 0.016 0.500 0.433
Rb 1b 0.036 0.500 0.109
Rb 1b 0.780 0.500 0.191
Ca 1b 0.764 0.500 0.707
Ca 1a 0.022 0.000 0.772
Ca 1a 0.493 0.000 0.778
Ca 1b 0.261 0.500 0.855
Ca 1a 0.272 0.000 0.524
Ca 1b 0.276 0.500 0.688
Ca 1b 0.772 0.500 0.347
Ca 1a 0.045 0.000 0.268
Ca 1a 0.526 0.000 0.274
Ca 1b 0.273 0.500 0.355
Ca 1a 0.275 0.000 0.021
Ca 1b 0.290 0.500 0.189
Au 1b 0.755 0.500 0.527
Au 1a 0.536 0.000 0.949
Au 1a 0.566 0.000 0.591
Au 1a 0.762 0.000 0.025
F 1a 0.461 0.000 0.520
F 1a 0.093 0.000 0.517
F 1a 0.394 0.000 0.688
F 1a 0.144 0.000 0.867
F 1b 0.966 0.500 0.829
F 1a 0.160 0.000 0.671
F 1b 0.265 0.500 0.959
F 1a 0.597 0.000 0.869
F 1b 0.952 0.500 0.710
F 1a 0.662 0.000 0.665
F 1b 0.379 0.500 0.776
F 1a 0.808 0.000 0.764
F 1b 0.607 0.500 0.763
F 1a 0.843 0.000 0.950
F 1b 0.812 0.500 0.610
F 1b 0.159 0.500 0.768
F 1b 0.273 0.500 0.585
F 1a 0.374 0.000 0.862
F 1a 0.463 0.000 0.028
F 1a 0.097 0.000 0.026
F 1a 0.403 0.000 0.177
F 1a 0.148 0.000 0.360
F 1a 0.865 0.000 0.387
F 1a 0.172 0.000 0.178
F 1b 0.275 0.500 0.458
F 1b 0.584 0.500 0.338
F 1b 0.941 0.500 0.295
F 1a 0.945 0.000 0.184
F 1b 0.384 0.500 0.277
F 1a 0.727 0.000 0.285
F 1b 0.574 0.500 0.217
F 1b 0.707 0.500 0.443
F 1a 0.687 0.000 0.102
F 1b 0.164 0.500 0.268
F 1b 0.287 0.500 0.086
F 1a 0.385 0.000 0.374
Rb has 7 or 8 F at 2.60–3.22 Å; K has 7 or 8 F at 2.50–2.91 Å; Ca has 6 to 8 F at 2.18–2.62 Å; Au has 2 F at 1.97–2.02 Å.
Volume 16.35 Å³/atom. Energy +0.4 meV/atom.
By those neighbours, the Rb polyhedra share corners, edges and faces with one another and form chains; the K polyhedra share edges and faces with one another and form chains; the Ca polyhedra share corners, edges and faces with one another and form a three-dimensional network; no two Au share an anion. All the bonds between cations and anions together form a three-dimensional network.

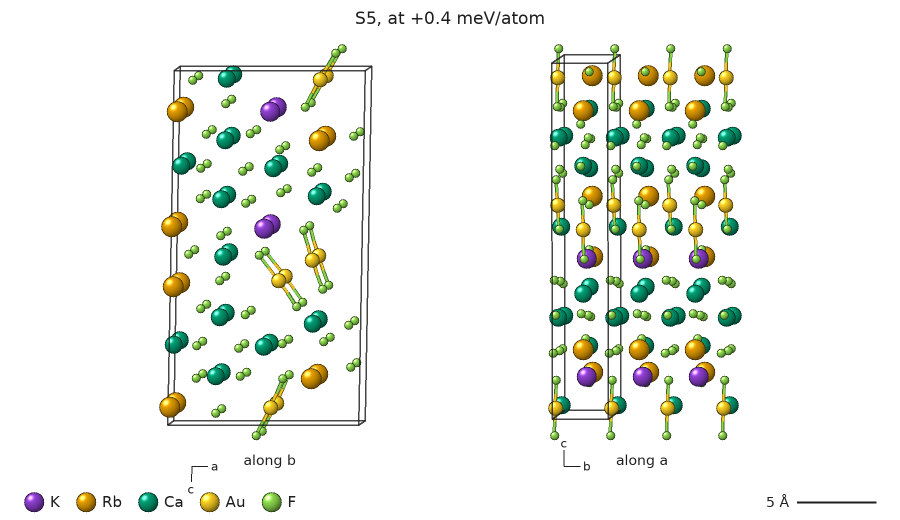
S5, at +0.4 meV/atom, seen along b (left) and along a (right), with its conventional cell outlined. The bonds of Rb, K and Ca are left out.

S6, with 60 atoms in the cell that was calculated:
P1; a 3.551, b 12.226, c 22.442, α 90.4, β 90.0, γ 91.5
K 0.728 0.985 0.057
K 0.609 0.481 0.896
Rb 0.698 0.247 0.134
Rb 0.864 0.983 0.396
Rb 0.717 0.475 0.385
Rb 0.749 0.467 0.557
Rb 0.771 0.210 0.641
Rb 0.758 0.986 0.889
Ca 0.681 0.237 0.292
Ca 0.215 0.990 0.222
Ca 0.209 0.514 0.219
Ca 0.719 0.750 0.143
Ca 0.259 0.714 0.478
Ca 0.738 0.735 0.310
Ca 0.792 0.227 0.800
Ca 0.267 0.945 0.725
Ca 0.257 0.472 0.728
Ca 0.758 0.709 0.645
Ca 0.218 0.745 0.978
Ca 0.746 0.723 0.812
Au 0.357 0.222 0.472
Au 0.171 0.479 0.049
Au 0.301 0.978 0.556
Au 0.124 0.240 0.973
F 0.239 0.535 0.472
F 0.342 0.900 0.477
F 0.224 0.607 0.315
F 0.225 0.866 0.130
F 0.718 0.041 0.165
F 0.251 0.843 0.329
F 0.717 0.750 0.040
F 0.210 0.413 0.130
F 0.707 0.052 0.287
F 0.183 0.332 0.331
F 0.719 0.629 0.226
F 0.195 0.193 0.231
F 0.699 0.402 0.237
F 0.206 0.158 0.048
F 0.461 0.163 0.391
F 0.733 0.849 0.230
F 0.758 0.719 0.413
F 0.211 0.637 0.139
F 0.133 0.557 0.972
F 0.237 0.924 0.976
F 0.235 0.614 0.830
F 0.265 0.822 0.643
F 0.259 0.045 0.637
F 0.255 0.852 0.819
F 0.760 0.708 0.541
F 0.754 0.417 0.671
F 0.775 0.057 0.746
F 0.291 0.136 0.841
F 0.748 0.611 0.732
F 0.277 0.266 0.738
F 0.760 0.412 0.793
F 0.257 0.284 0.552
F 0.035 0.317 0.897
F 0.758 0.830 0.729
F 0.720 0.742 0.914
F 0.251 0.593 0.633
Rb has 7 or 8 F at 2.61–3.12 Å; K has 6 or 8 F at 2.51–2.89 Å; Ca has 6 to 8 F at 2.18–2.61 Å; Au has 2 F at 1.98–2.00 Å.
Volume 16.23 Å³/atom. Energy +0.4 meV/atom.
By those neighbours, the Rb polyhedra share corners, edges and faces with one another and form chains; the K polyhedra share edges and faces with one another and form chains; the Ca polyhedra share corners, edges and faces with one another and form a three-dimensional network; no two Au share an anion. All the bonds between cations and anions together form a three-dimensional network.

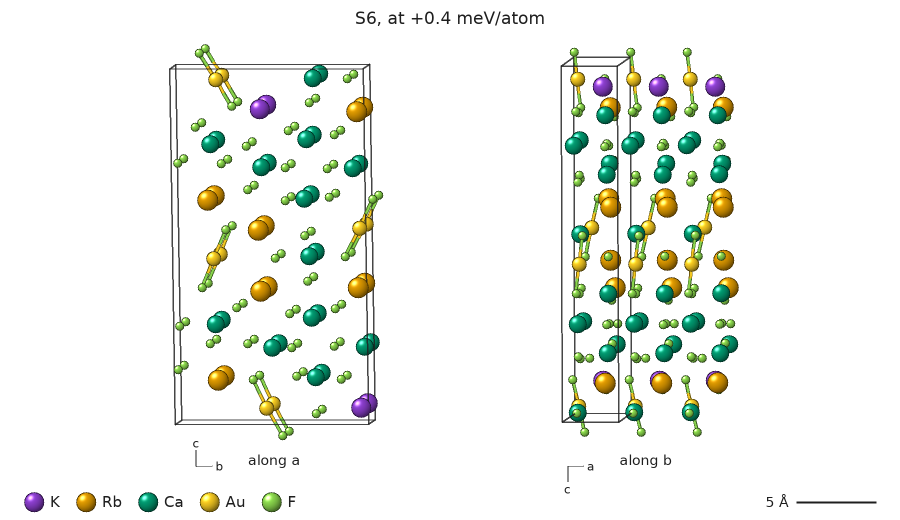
S6, at +0.4 meV/atom, seen along a (left) and along b (right), with its conventional cell outlined. The bonds of Rb, K and Ca are left out.

S7, with 60 atoms in the cell that was calculated:
P1; a 3.550, b 12.230, c 22.438, α 89.9, β 89.9, γ 88.5
K 0.492 0.243 0.940
K 0.617 0.252 0.606
Rb 0.515 0.760 0.444
Rb 0.539 0.018 0.361
Rb 0.354 0.756 0.100
Rb 0.525 0.243 0.111
Rb 0.465 0.982 0.861
Rb 0.485 0.754 0.613
Ca 0.563 0.007 0.204
Ca 0.028 0.758 0.274
Ca 0.033 0.283 0.278
Ca 0.524 0.520 0.355
Ca 0.982 0.480 0.020
Ca 0.508 0.504 0.187
Ca 0.451 0.996 0.702
Ca 0.975 0.715 0.776
Ca 0.986 0.241 0.774
Ca 0.484 0.478 0.855
Ca 0.024 0.510 0.522
Ca 0.499 0.492 0.688
Au 0.875 0.000 0.025
Au 0.062 0.247 0.449
Au 0.927 0.746 0.944
Au 0.109 0.017 0.528
F 0.002 0.301 0.022
F 0.880 0.666 0.022
F 0.020 0.375 0.182
F 0.018 0.636 0.367
F 0.525 0.812 0.330
F 0.996 0.612 0.169
F 0.525 0.517 0.459
F 0.027 0.184 0.367
F 0.540 0.820 0.208
F 0.062 0.101 0.164
F 0.524 0.399 0.272
F 0.049 0.963 0.265
F 0.543 0.172 0.260
F 0.026 0.942 0.451
F 0.769 0.933 0.104
F 0.512 0.618 0.268
F 0.483 0.483 0.085
F 0.031 0.406 0.359
F 0.096 0.322 0.528
F 0.007 0.689 0.528
F 0.011 0.382 0.671
F 0.977 0.592 0.858
F 0.977 0.816 0.864
F 0.989 0.620 0.682
F 0.481 0.476 0.958
F 0.488 0.188 0.832
F 0.467 0.826 0.755
F 0.953 0.904 0.661
F 0.496 0.380 0.769
F 0.966 0.036 0.764
F 0.486 0.181 0.709
F 0.974 0.070 0.948
F 0.197 0.087 0.606
F 0.485 0.599 0.771
F 0.522 0.504 0.586
F 0.991 0.362 0.868
Rb has 6 to 8 F at 2.61–3.12 Å; K has 7 or 8 F at 2.53–3.02 Å; Ca has 6 to 8 F at 2.19–2.59 Å; Au has 2 F at 1.98–2.00 Å.
Volume 16.23 Å³/atom. Energy +0.5 meV/atom.
By those neighbours, the Rb polyhedra share corners, edges and faces with one another and form chains; the K polyhedra share faces with one another and form chains; the Ca polyhedra share corners, edges and faces with one another and form a three-dimensional network; no two Au share an anion. All the bonds between cations and anions together form a three-dimensional network.

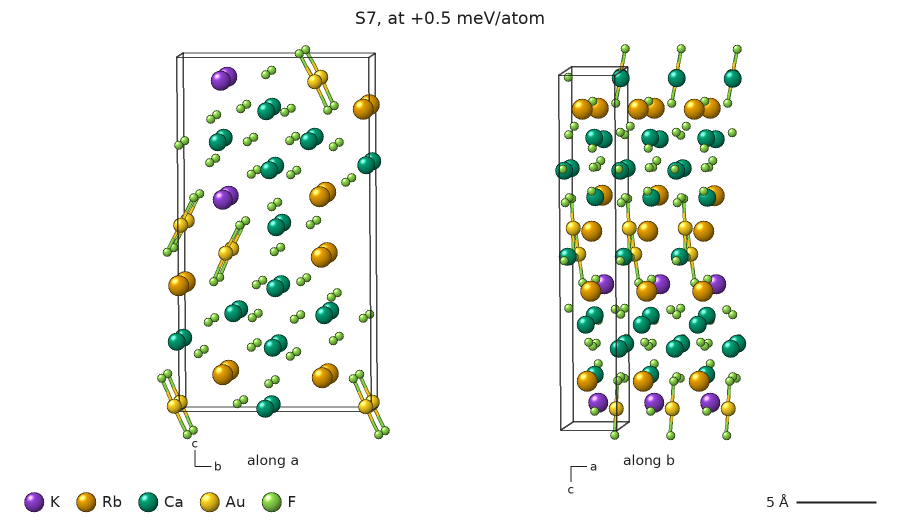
S7, at +0.5 meV/atom, seen along a (left) and along b (right), with its conventional cell outlined. The bonds of Rb, K and Ca are left out.

S8, with 60 atoms in the cell that was calculated:
P1; a 3.553, b 12.197, c 22.483, α 89.9, β 90.0, γ 88.4
K 0.459 0.979 0.356
K 0.512 0.757 0.941
Rb 0.488 0.233 0.443
Rb 0.641 0.245 0.101
Rb 0.477 0.756 0.111
Rb 0.540 0.018 0.863
Rb 0.522 0.245 0.613
Rb 0.361 0.755 0.602
Ca 0.438 0.991 0.204
Ca 0.971 0.237 0.275
Ca 0.968 0.716 0.278
Ca 0.477 0.478 0.355
Ca 0.021 0.519 0.021
Ca 0.496 0.495 0.188
Ca 0.560 0.008 0.705
Ca 0.031 0.285 0.777
Ca 0.024 0.760 0.775
Ca 0.520 0.522 0.855
Ca 0.977 0.484 0.521
Ca 0.503 0.507 0.688
Au 0.125 0.999 0.027
Au 0.926 0.754 0.445
Au 0.073 0.253 0.946
Au 0.875 0.988 0.522
F 0.001 0.699 0.023
F 0.118 0.333 0.023
F 0.983 0.624 0.183
F 0.983 0.361 0.366
F 0.473 0.181 0.330
F 0.009 0.387 0.169
F 0.476 0.476 0.458
F 0.969 0.824 0.365
F 0.461 0.177 0.209
F 0.940 0.897 0.165
F 0.478 0.600 0.272
F 0.951 0.033 0.266
F 0.457 0.827 0.260
F 0.973 0.047 0.441
F 0.227 0.067 0.105
F 0.491 0.379 0.268
F 0.519 0.517 0.085
F 0.970 0.593 0.359
F 0.885 0.671 0.521
F 0.998 0.305 0.527
F 0.990 0.615 0.671
F 0.028 0.408 0.858
F 0.026 0.184 0.866
F 0.016 0.378 0.683
F 0.523 0.524 0.958
F 0.520 0.812 0.833
F 0.541 0.174 0.759
F 0.058 0.100 0.665
F 0.507 0.621 0.769
F 0.046 0.964 0.766
F 0.535 0.822 0.710
F 0.029 0.929 0.949
F 0.772 0.933 0.603
F 0.520 0.401 0.772
F 0.478 0.491 0.585
F 0.014 0.638 0.868
Rb has 6 to 8 F at 2.61–3.18 Å (uncounted ones from 3.19); K has 8 F at 2.53–2.86 Å; Ca has 6 to 8 F at 2.19–2.57 Å; Au has 2 F at 1.98–2.00 Å.
Volume 16.23 Å³/atom. Energy +0.5 meV/atom.
By those neighbours, the Rb polyhedra share corners, edges and faces with one another and form chains; the K polyhedra share faces with one another and form chains; the Ca polyhedra share corners, edges and faces with one another and form a three-dimensional network; no two Au share an anion. All the bonds between cations and anions together form a three-dimensional network.

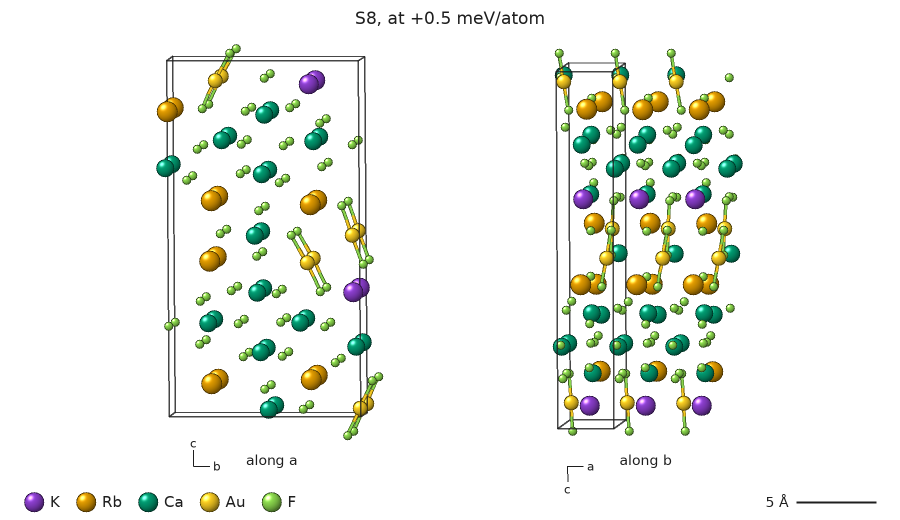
S8, at +0.5 meV/atom, seen along a (left) and along b (right), with its conventional cell outlined. The bonds of Rb, K and Ca are left out.

S9, with 60 atoms in the cell that was calculated:
P1; a 3.557, b 12.175, c 22.510, α 89.7, β 89.3, γ 89.4
K 0.242 0.212 0.356
K 0.249 0.496 0.107
Rb 0.251 0.992 0.944
Rb 0.253 0.249 0.861
Rb 0.117 0.985 0.601
Rb 0.273 0.477 0.614
Rb 0.251 0.464 0.443
Rb 0.261 0.988 0.113
Ca 0.302 0.238 0.704
Ca 0.766 0.989 0.773
Ca 0.768 0.515 0.779
Ca 0.259 0.751 0.856
Ca 0.739 0.715 0.521
Ca 0.254 0.738 0.689
Ca 0.270 0.225 0.203
Ca 0.754 0.949 0.278
Ca 0.753 0.470 0.274
Ca 0.248 0.710 0.356
Ca 0.758 0.742 0.023
Ca 0.255 0.725 0.189
Au 0.641 0.219 0.521
Au 0.749 0.478 0.949
Au 0.694 0.986 0.445
Au 0.559 0.235 0.026
F 0.757 0.536 0.528
F 0.645 0.901 0.521
F 0.763 0.609 0.684
F 0.756 0.867 0.869
F 0.262 0.043 0.830
F 0.747 0.847 0.673
F 0.261 0.747 0.960
F 0.748 0.415 0.868
F 0.276 0.052 0.709
F 0.804 0.332 0.665
F 0.264 0.631 0.773
F 0.784 0.194 0.765
F 0.276 0.404 0.760
F 0.743 0.174 0.950
F 0.537 0.163 0.602
F 0.254 0.850 0.770
F 0.236 0.722 0.586
F 0.763 0.637 0.860
F 0.754 0.552 0.029
F 0.758 0.920 0.029
F 0.252 0.611 0.269
F 0.745 0.825 0.359
F 0.746 0.057 0.365
F 0.255 0.734 0.087
F 0.242 0.708 0.459
F 0.251 0.413 0.330
F 0.255 0.059 0.259
F 0.776 0.131 0.165
F 0.255 0.832 0.273
F 0.760 0.267 0.265
F 0.255 0.412 0.209
F 0.742 0.279 0.440
F 0.360 0.290 0.103
F 0.755 0.852 0.183
F 0.757 0.614 0.171
F 0.749 0.593 0.367
Rb has 6 to 8 F at 2.61–3.15 Å (uncounted ones from 3.24); K has 7 or 8 F at 2.51–2.94 Å; Ca has 6 to 8 F at 2.18–2.61 Å; Au has 2 F at 1.98–2.00 Å.
Volume 16.25 Å³/atom. Energy +0.7 meV/atom.
By those neighbours, the Rb polyhedra share corners, edges and faces with one another and form chains; the K polyhedra share edges and faces with one another and form chains; the Ca polyhedra share corners, edges and faces with one another and form a three-dimensional network; no two Au share an anion. All the bonds between cations and anions together form a three-dimensional network.

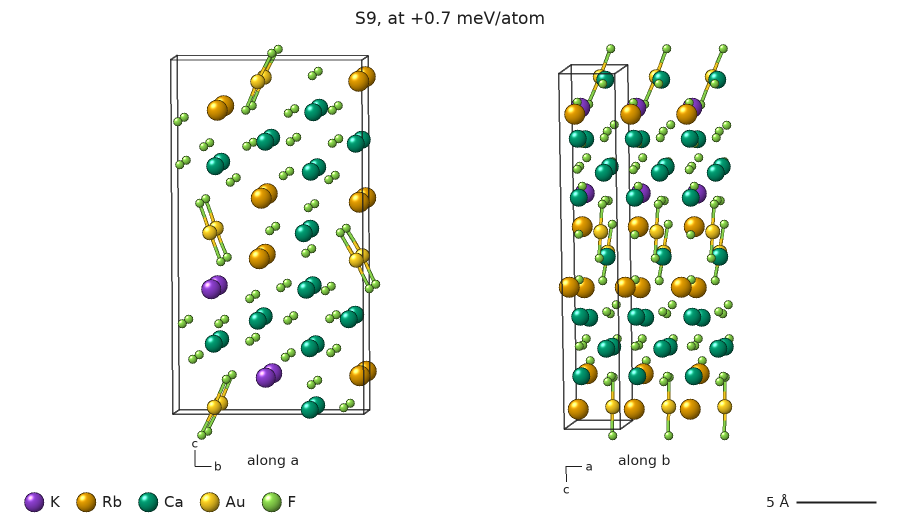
S9, at +0.7 meV/atom, seen along a (left) and along b (right), with its conventional cell outlined. The bonds of Rb, K and Ca are left out.

S10, with 60 atoms in the cell that was calculated:
P1; a 3.557, b 12.178, c 22.507, α 89.8, β 89.3, γ 89.4
K 0.498 0.016 0.359
K 0.495 0.262 0.605
Rb 0.496 0.763 0.444
Rb 0.367 0.752 0.103
Rb 0.518 0.244 0.115
Rb 0.499 0.235 0.943
Rb 0.494 0.978 0.859
Rb 0.511 0.755 0.612
Ca 0.546 0.006 0.207
Ca 0.011 0.758 0.276
Ca 0.014 0.280 0.281
Ca 0.505 0.517 0.357
Ca 0.986 0.482 0.022
Ca 0.497 0.504 0.190
Ca 0.522 0.993 0.701
Ca 0.003 0.713 0.776
Ca 0.004 0.239 0.772
Ca 0.497 0.476 0.855
Ca 0.005 0.509 0.522
Ca 0.503 0.491 0.688
Au 0.888 0.991 0.027
Au 0.996 0.239 0.449
Au 0.945 0.746 0.945
Au 0.807 0.006 0.521
F 0.003 0.303 0.028
F 0.893 0.668 0.023
F 0.007 0.375 0.185
F 0.001 0.634 0.369
F 0.507 0.815 0.332
F 0.990 0.612 0.173
F 0.508 0.516 0.460
F 0.996 0.172 0.368
F 0.519 0.820 0.211
F 0.049 0.101 0.168
F 0.509 0.397 0.274
F 0.028 0.963 0.268
F 0.521 0.169 0.263
F 0.983 0.948 0.443
F 0.778 0.931 0.107
F 0.498 0.618 0.271
F 0.482 0.488 0.087
F 0.008 0.402 0.361
F 0.000 0.319 0.527
F 0.005 0.688 0.528
F 0.006 0.380 0.670
F 0.994 0.590 0.857
F 0.999 0.813 0.864
F 0.004 0.618 0.682
F 0.489 0.476 0.959
F 0.502 0.185 0.829
F 0.505 0.825 0.757
F 0.027 0.900 0.662
F 0.500 0.379 0.768
F 0.011 0.036 0.762
F 0.505 0.180 0.707
F 0.993 0.053 0.948
F 0.615 0.057 0.600
F 0.505 0.598 0.771
F 0.502 0.500 0.586
F 0.999 0.360 0.867
Rb has 6 to 8 F at 2.60–3.17 Å (uncounted ones from 3.20); K has 7 or 8 F at 2.50–2.93 Å; Ca has 6 to 8 F at 2.18–2.61 Å; Au has 2 F at 1.98–2.01 Å.
Volume 16.25 Å³/atom. Energy +0.7 meV/atom.
By those neighbours, the Rb polyhedra share corners, edges and faces with one another and form chains; the K polyhedra share edges and faces with one another and form chains; the Ca polyhedra share corners, edges and faces with one another and form a three-dimensional network; no two Au share an anion. All the bonds between cations and anions together form a three-dimensional network.

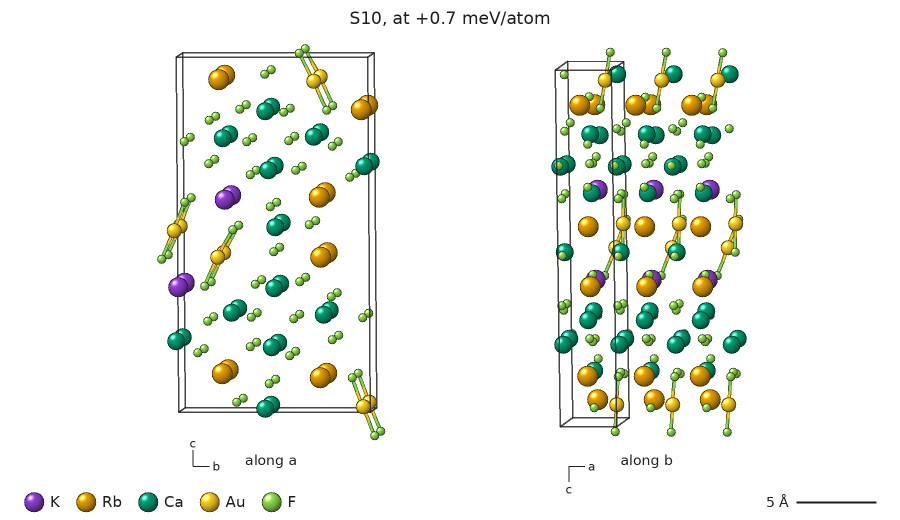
S10, at +0.7 meV/atom, seen along a (left) and along b (right), with its conventional cell outlined. The bonds of Rb, K and Ca are left out.

S11, with 60 atoms in the cell that was calculated:
P21; a 3.552, b 22.427, c 12.252, α 90.0, β 91.6, γ 90.0
K 2a 0.512 0.942 0.243
Rb 2a 0.540 0.864 0.981
Rb 2a 0.361 0.602 0.245
Rb 2a 0.521 0.612 0.756
Ca 2a 0.560 0.706 0.992
Ca 2a 0.024 0.776 0.238
Ca 2a 0.030 0.778 0.715
Ca 2a 0.520 0.855 0.477
Ca 2a 0.978 0.521 0.520
Ca 2a 0.500 0.688 0.495
Au 2a 0.875 0.528 0.999
Au 2a 0.071 0.946 0.745
F 2a 0.998 0.523 0.699
F 2a 0.885 0.524 0.334
F 2a 0.014 0.683 0.624
F 2a 0.013 0.868 0.361
F 2a 0.520 0.834 0.187
F 2a 0.986 0.668 0.388
F 2a 0.523 0.958 0.474
F 2a 0.025 0.867 0.815
F 2a 0.536 0.711 0.177
F 2a 0.057 0.666 0.898
F 2a 0.520 0.772 0.599
F 2a 0.046 0.767 0.035
F 2a 0.540 0.760 0.826
F 2a 0.029 0.950 0.071
F 2a 0.772 0.606 0.067
F 2a 0.504 0.768 0.379
F 2a 0.480 0.585 0.518
F 2a 0.028 0.859 0.590
Rb has 7 or 8 F at 2.62–3.16 Å; K has 8 F at 2.52–2.86 Å; Ca has 6 to 8 F at 2.19–2.57 Å; Au has 2 F at 1.98–2.00 Å.
Volume 16.26 Å³/atom. Energy +0.7 meV/atom.
By those neighbours, the Rb polyhedra share faces with one another and form chains; the K polyhedra share faces with one another and form chains; the Ca polyhedra share corners, edges and faces with one another and form a three-dimensional network; no two Au share an anion. All the bonds between cations and anions together form a three-dimensional network.

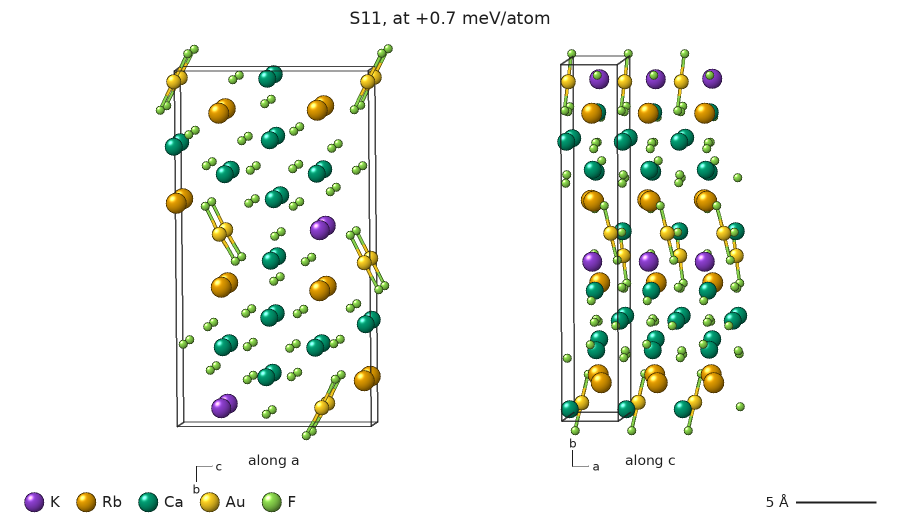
S11, at +0.7 meV/atom, seen along a (left) and along c (right), with its conventional cell outlined. The bonds of Rb, K and Ca are left out.

S12, with 60 atoms in the cell that was calculated:
P1; a 3.562, b 12.171, c 22.522, α 89.6, β 89.4, γ 89.9
K 0.509 0.017 0.361
K 0.501 0.261 0.606
Rb 0.514 0.762 0.445
Rb 0.487 0.744 0.104
Rb 0.528 0.242 0.116
Rb 0.515 0.233 0.943
Rb 0.516 0.977 0.860
Rb 0.531 0.754 0.613
Ca 0.542 0.009 0.210
Ca 0.023 0.761 0.278
Ca 0.024 0.280 0.282
Ca 0.519 0.518 0.357
Ca 0.017 0.480 0.023
Ca 0.518 0.503 0.191
Ca 0.544 0.992 0.702
Ca 0.026 0.712 0.777
Ca 0.024 0.237 0.773
Ca 0.520 0.475 0.856
Ca 0.020 0.509 0.522
Ca 0.522 0.490 0.689
Au 0.834 0.001 0.029
Au 0.007 0.239 0.451
Au 0.005 0.744 0.945
Au 0.831 0.007 0.523
F 0.021 0.301 0.029
F 0.995 0.668 0.024
F 0.022 0.376 0.186
F 0.018 0.635 0.369
F 0.520 0.815 0.333
F 0.015 0.613 0.171
F 0.522 0.516 0.460
F 0.010 0.172 0.370
F 0.527 0.822 0.213
F 0.046 0.107 0.174
F 0.523 0.397 0.275
F 0.031 0.963 0.271
F 0.527 0.169 0.267
F 0.000 0.948 0.445
F 0.638 0.958 0.108
F 0.517 0.619 0.270
F 0.514 0.487 0.087
F 0.019 0.403 0.362
F 0.008 0.319 0.528
F 0.022 0.687 0.529
F 0.022 0.379 0.671
F 0.020 0.588 0.858
F 0.017 0.812 0.864
F 0.025 0.617 0.682
F 0.519 0.475 0.960
F 0.522 0.184 0.830
F 0.530 0.824 0.757
F 0.048 0.899 0.663
F 0.520 0.377 0.769
F 0.033 0.035 0.763
F 0.526 0.179 0.708
F 0.012 0.049 0.949
F 0.646 0.058 0.601
F 0.525 0.597 0.772
F 0.518 0.499 0.586
F 0.019 0.359 0.868
Rb has 6 to 8 F at 2.60–3.17 Å (uncounted ones from 3.15); K has 7 or 8 F at 2.50–2.93 Å; Ca has 6 to 8 F at 2.18–2.62 Å; Au has 2 F at 1.98–2.01 Å.
Volume 16.27 Å³/atom. Energy +0.8 meV/atom.
By those neighbours, the Rb polyhedra share corners, edges and faces with one another and form chains; the K polyhedra share edges and faces with one another and form chains; the Ca polyhedra share corners, edges and faces with one another and form a three-dimensional network; no two Au share an anion. All the bonds between cations and anions together form a three-dimensional network.

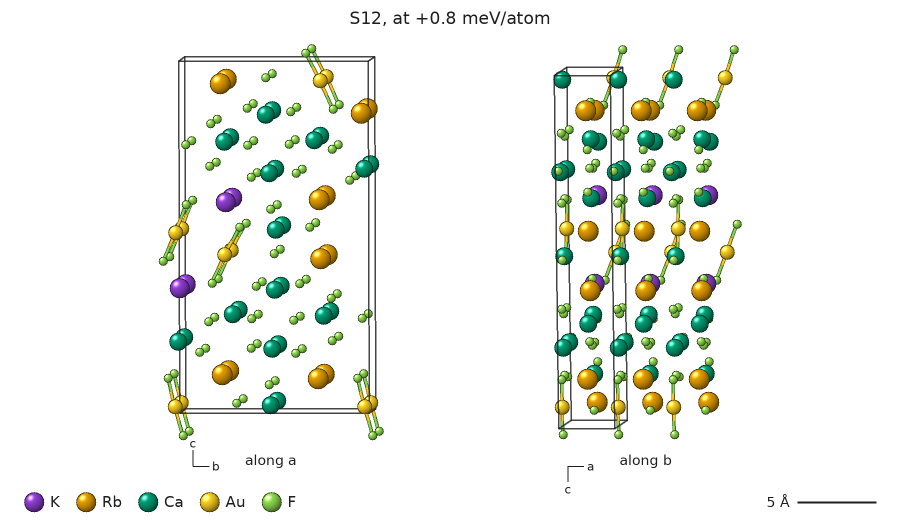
S12, at +0.8 meV/atom, seen along a (left) and along b (right), with its conventional cell outlined. The bonds of Rb, K and Ca are left out.

S13, with 60 atoms in the cell that was calculated:
P1; a 3.544, b 12.242, c 22.452, α 90.7, β 90.1, γ 91.4
K 0.723 0.483 0.382
K 0.622 0.481 0.894
Rb 0.732 0.992 0.055
Rb 0.710 0.251 0.139
Rb 0.845 0.982 0.398
Rb 0.752 0.462 0.554
Rb 0.767 0.206 0.640
Rb 0.760 0.982 0.886
Ca 0.692 0.242 0.298
Ca 0.224 0.993 0.226
Ca 0.216 0.516 0.221
Ca 0.725 0.752 0.144
Ca 0.259 0.707 0.476
Ca 0.742 0.738 0.311
Ca 0.791 0.224 0.799
Ca 0.266 0.940 0.723
Ca 0.255 0.468 0.726
Ca 0.757 0.703 0.643
Ca 0.221 0.740 0.977
Ca 0.745 0.719 0.811
Au 0.340 0.220 0.471
Au 0.182 0.479 0.050
Au 0.292 0.972 0.555
Au 0.135 0.248 0.973
F 0.242 0.529 0.465
F 0.327 0.894 0.477
F 0.230 0.609 0.316
F 0.231 0.868 0.132
F 0.726 0.045 0.169
F 0.254 0.846 0.330
F 0.722 0.749 0.040
F 0.220 0.416 0.132
F 0.720 0.055 0.290
F 0.191 0.342 0.337
F 0.725 0.632 0.226
F 0.204 0.199 0.236
F 0.707 0.406 0.240
F 0.221 0.174 0.049
F 0.428 0.160 0.390
F 0.738 0.852 0.231
F 0.758 0.715 0.413
F 0.218 0.639 0.140
F 0.145 0.553 0.972
F 0.240 0.918 0.971
F 0.234 0.609 0.827
F 0.264 0.817 0.641
F 0.256 0.040 0.636
F 0.255 0.847 0.817
F 0.760 0.701 0.539
F 0.753 0.413 0.669
F 0.774 0.051 0.746
F 0.290 0.134 0.840
F 0.747 0.606 0.730
F 0.275 0.262 0.737
F 0.756 0.409 0.791
F 0.255 0.282 0.552
F 0.046 0.317 0.895
F 0.758 0.825 0.727
F 0.722 0.732 0.913
F 0.251 0.588 0.630
Rb has 7 or 8 F at 2.61–3.13 Å; K has 6 or 7 F at 2.53–2.92 Å; Ca has 6 to 8 F at 2.19–2.63 Å; Au has 2 F at 1.98–2.00 Å.
Volume 16.23 Å³/atom. Energy +0.9 meV/atom.
By those neighbours, the Rb polyhedra share corners, edges and faces with one another and form chains; the K polyhedra share edges and faces with one another and form chains; the Ca polyhedra share corners, edges and faces with one another and form a three-dimensional network; no two Au share an anion. All the bonds between cations and anions together form a three-dimensional network.

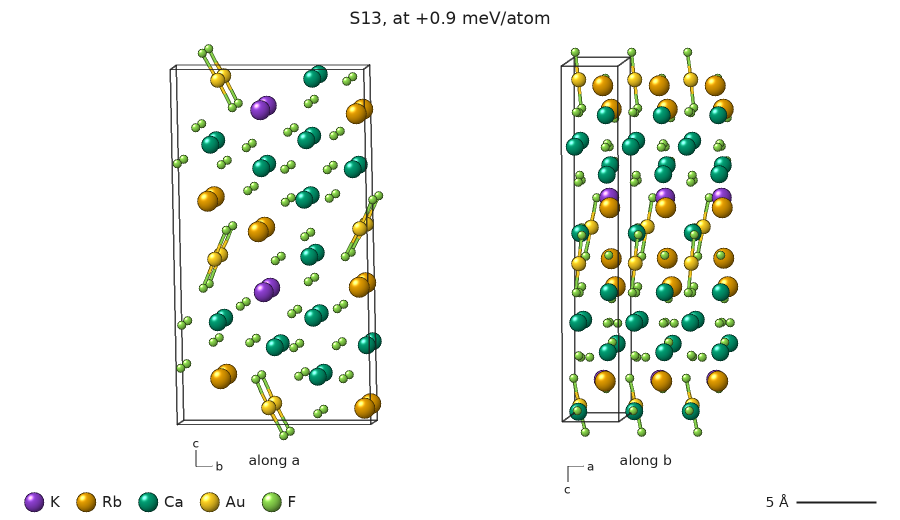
S13, at +0.9 meV/atom, seen along a (left) and along b (right), with its conventional cell outlined. The bonds of Rb, K and Ca are left out.

S14, with 60 atoms in the cell that was calculated:
P1; a 3.547, b 12.208, c 22.496, α 90.4, β 90.0, γ 91.5
K 0.293 0.748 0.142
K 0.243 0.026 0.883
Rb 0.274 0.000 0.053
Rb 0.128 0.017 0.396
Rb 0.281 0.524 0.385
Rb 0.251 0.537 0.557
Rb 0.229 0.795 0.641
Rb 0.374 0.526 0.900
Ca 0.317 0.760 0.294
Ca 0.783 0.005 0.223
Ca 0.787 0.484 0.220
Ca 0.278 0.245 0.143
Ca 0.739 0.288 0.478
Ca 0.260 0.262 0.310
Ca 0.209 0.785 0.800
Ca 0.735 0.060 0.723
Ca 0.743 0.536 0.728
Ca 0.244 0.297 0.645
Ca 0.780 0.250 0.977
Ca 0.261 0.282 0.812
Au 0.641 0.780 0.472
Au 0.820 0.521 0.054
Au 0.695 0.026 0.555
Au 0.866 0.758 0.977
F 0.759 0.467 0.472
F 0.651 0.102 0.477
F 0.773 0.391 0.315
F 0.772 0.128 0.131
F 0.280 0.949 0.166
F 0.748 0.155 0.328
F 0.281 0.241 0.040
F 0.783 0.592 0.134
F 0.290 0.946 0.288
F 0.815 0.667 0.333
F 0.278 0.367 0.225
F 0.802 0.801 0.232
F 0.297 0.595 0.239
F 0.780 0.816 0.058
F 0.536 0.838 0.392
F 0.265 0.146 0.229
F 0.240 0.281 0.413
F 0.785 0.360 0.139
F 0.855 0.437 0.978
F 0.763 0.071 0.966
F 0.773 0.390 0.830
F 0.736 0.183 0.642
F 0.741 0.960 0.635
F 0.748 0.152 0.818
F 0.239 0.296 0.541
F 0.246 0.589 0.671
F 0.226 0.950 0.743
F 0.710 0.884 0.839
F 0.257 0.396 0.732
F 0.722 0.743 0.739
F 0.236 0.598 0.792
F 0.742 0.719 0.552
F 0.956 0.704 0.895
F 0.244 0.176 0.728
F 0.279 0.259 0.914
F 0.750 0.413 0.633
Rb has 7 or 8 F at 2.61–3.14 Å; K has 7 or 8 F at 2.52–2.92 Å; Ca has 6 to 8 F at 2.18–2.61 Å; Au has 2 F at 1.98–2.00 Å.
Volume 16.23 Å³/atom. Energy +1.0 meV/atom.
By those neighbours, the Rb polyhedra share corners, edges and faces with one another and form chains; the K polyhedra share faces with one another and form chains; the Ca polyhedra share corners, edges and faces with one another and form a three-dimensional network; no two Au share an anion. All the bonds between cations and anions together form a three-dimensional network.

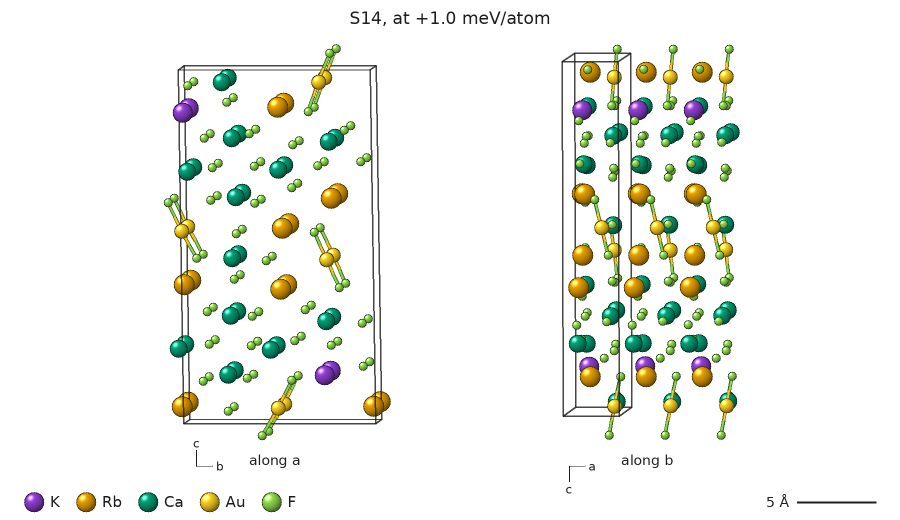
S14, at +1.0 meV/atom, seen along a (left) and along b (right), with its conventional cell outlined. The bonds of Rb, K and Ca are left out.

S20, with 60 atoms in the cell that was calculated:
Pm; a 12.124, b 3.544, c 22.730, α 90.0, β 92.2, γ 90.0
K 1a 0.754 0.000 0.862
K 1a 0.788 0.000 0.196
Rb 1a 0.013 0.000 0.943
Rb 1a 0.010 0.000 0.600
Rb 1a 0.521 0.000 0.616
Rb 1a 0.525 0.000 0.444
Rb 1a 0.031 0.000 0.111
Rb 1a 0.533 0.000 0.107
Ca 1a 0.754 0.000 0.714
Ca 1b 0.007 0.500 0.776
Ca 1b 0.481 0.500 0.782
Ca 1a 0.250 0.000 0.856
Ca 1b 0.283 0.500 0.522
Ca 1a 0.258 0.000 0.689
Ca 1a 0.781 0.000 0.346
Ca 1b 0.043 0.500 0.270
Ca 1b 0.530 0.500 0.275
Ca 1a 0.276 0.000 0.355
Ca 1b 0.269 0.500 0.022
Ca 1a 0.291 0.000 0.189
Au 1b 0.777 0.500 0.503
Au 1b 0.534 0.500 0.947
Au 1b 0.001 0.500 0.449
Au 1b 0.768 0.500 0.023
F 1b 0.463 0.500 0.530
F 1b 0.097 0.500 0.522
F 1b 0.388 0.500 0.686
F 1b 0.133 0.500 0.866
F 1a 0.953 0.000 0.831
F 1b 0.148 0.500 0.670
F 1a 0.256 0.000 0.959
F 1b 0.598 0.500 0.867
F 1a 0.938 0.000 0.710
F 1b 0.672 0.500 0.668
F 1a 0.365 0.000 0.775
F 1b 0.799 0.500 0.773
F 1a 0.591 0.000 0.762
F 1b 0.828 0.500 0.943
F 1b 0.841 0.500 0.584
F 1a 0.145 0.000 0.769
F 1a 0.280 0.000 0.587
F 1b 0.365 0.500 0.861
F 1b 0.458 0.500 0.023
F 1b 0.089 0.500 0.026
F 1b 0.408 0.500 0.179
F 1b 0.158 0.500 0.356
F 1b 0.905 0.500 0.376
F 1b 0.176 0.500 0.173
F 1a 0.282 0.000 0.460
F 1a 0.594 0.000 0.337
F 1a 0.934 0.000 0.288
F 1b 0.941 0.500 0.185
F 1a 0.389 0.000 0.276
F 1b 0.738 0.500 0.287
F 1a 0.587 0.000 0.219
F 1b 0.710 0.500 0.421
F 1b 0.714 0.500 0.104
F 1a 0.164 0.000 0.265
F 1a 0.288 0.000 0.085
F 1b 0.393 0.500 0.373
Rb has 7 or 8 F at 2.60–3.20 Å; K has 8 F at 2.52–2.95 Å; Ca has 6 to 8 F at 2.19–2.62 Å; Au has 2 F at 1.96–2.00 Å.
Volume 16.27 Å³/atom. Energy +1.5 meV/atom.
By those neighbours, the Rb polyhedra share corners, edges and faces with one another and form chains; the K polyhedra share faces with one another and form chains; the Ca polyhedra share corners, edges and faces with one another and form a three-dimensional network; no two Au share an anion. All the bonds between cations and anions together form a three-dimensional network.

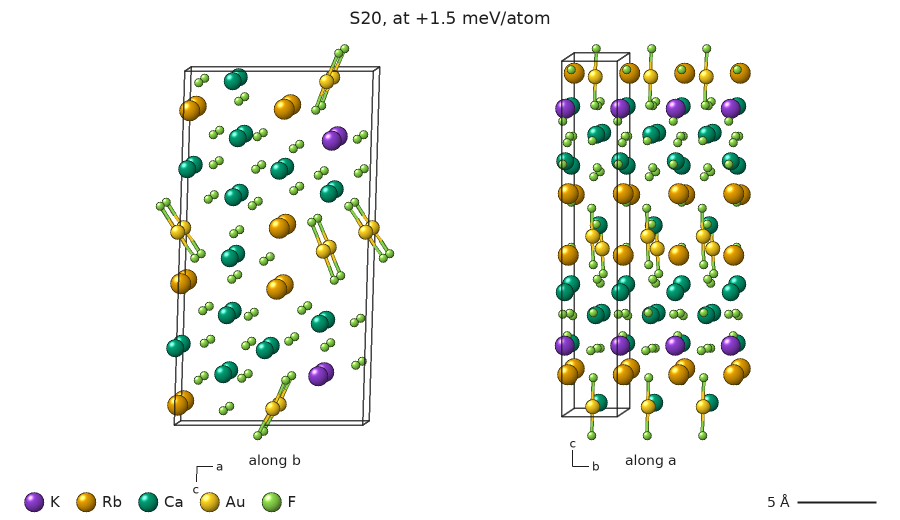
S20, at +1.5 meV/atom, seen along b (left) and along a (right), with its conventional cell outlined. The bonds of Rb, K and Ca are left out.

S23, with 60 atoms in the cell that was calculated:
Pm; a 12.219, b 3.540, c 22.572, α 90.0, β 90.3, γ 90.0
K 1a 0.745 0.000 0.854
K 1a 0.514 0.000 0.619
Rb 1a 0.999 0.000 0.942
Rb 1a 0.022 0.000 0.603
Rb 1a 0.541 0.000 0.448
Rb 1a 0.798 0.000 0.367
Rb 1a 0.015 0.000 0.114
Rb 1a 0.520 0.000 0.102
Ca 1a 0.756 0.000 0.702
Ca 1b 0.002 0.500 0.774
Ca 1b 0.482 0.500 0.778
Ca 1a 0.243 0.000 0.855
Ca 1b 0.295 0.500 0.524
Ca 1a 0.261 0.000 0.689
Ca 1a 0.786 0.000 0.211
Ca 1b 0.065 0.500 0.279
Ca 1b 0.538 0.500 0.276
Ca 1a 0.302 0.000 0.357
Ca 1b 0.251 0.500 0.021
Ca 1a 0.282 0.000 0.189
Au 1b 0.785 0.500 0.534
Au 1b 0.520 0.500 0.944
Au 1b 0.031 0.500 0.446
Au 1b 0.749 0.500 0.014
F 1b 0.473 0.500 0.535
F 1b 0.109 0.500 0.524
F 1b 0.389 0.500 0.684
F 1b 0.127 0.500 0.866
F 1a 0.946 0.000 0.830
F 1b 0.153 0.500 0.669
F 1a 0.242 0.000 0.959
F 1b 0.590 0.500 0.864
F 1a 0.941 0.000 0.710
F 1b 0.653 0.500 0.663
F 1a 0.365 0.000 0.773
F 1b 0.795 0.500 0.763
F 1a 0.593 0.000 0.758
F 1b 0.818 0.500 0.935
F 1b 0.849 0.500 0.615
F 1a 0.144 0.000 0.768
F 1a 0.286 0.000 0.587
F 1b 0.358 0.500 0.859
F 1b 0.437 0.500 0.020
F 1b 0.072 0.500 0.028
F 1b 0.391 0.500 0.171
F 1b 0.188 0.500 0.360
F 1b 0.963 0.500 0.366
F 1b 0.153 0.500 0.184
F 1a 0.304 0.000 0.461
F 1a 0.592 0.000 0.333
F 1a 0.954 0.000 0.260
F 1b 0.871 0.500 0.168
F 1a 0.399 0.000 0.270
F 1b 0.744 0.500 0.271
F 1a 0.602 0.000 0.212
F 1b 0.720 0.500 0.454
F 1b 0.686 0.500 0.095
F 1a 0.181 0.000 0.274
F 1a 0.260 0.000 0.086
F 1b 0.418 0.500 0.369
Rb has 7 or 8 F at 2.62–3.20 Å (uncounted ones from 3.25); K has 7 or 8 F at 2.52–2.87 Å; Ca has 6 to 8 F at 2.19–2.58 Å; Au has 2 F at 1.97–2.00 Å.
Volume 16.27 Å³/atom. Energy +1.6 meV/atom.
By those neighbours, the Rb polyhedra share corners, edges and faces with one another and form chains; the K polyhedra share faces with one another and form chains; the Ca polyhedra share corners, edges and faces with one another and form a three-dimensional network; no two Au share an anion. All the bonds between cations and anions together form a three-dimensional network.

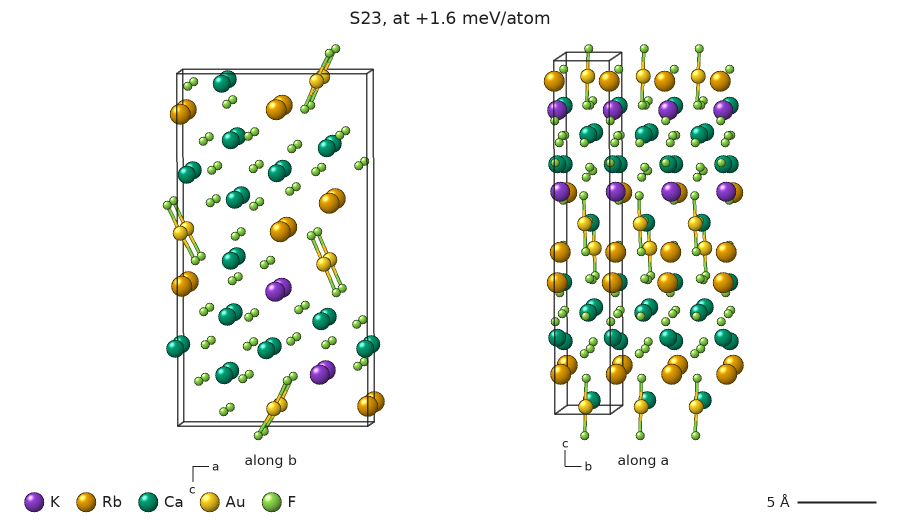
S23, at +1.6 meV/atom, seen along b (left) and along a (right), with its conventional cell outlined. The bonds of Rb, K and Ca are left out.

S569, with 60 atoms in the cell that was calculated:
P1; a 8.659, b 8.835, c 14.254, α 105.4, β 107.6, γ 91.5
K 0.496 0.007 0.500
K 0.667 0.658 0.841
Rb 0.163 0.153 0.823
Rb 0.666 0.154 0.832
Rb 0.503 0.512 0.510
Rb 0.997 0.007 0.494
Rb 0.000 0.510 0.499
Rb 0.165 0.654 0.826
Ca 0.999 0.471 0.001
Ca 0.999 0.971 0.001
Ca 0.509 0.987 0.002
Ca 0.158 0.177 0.328
Ca 0.335 0.832 0.665
Ca 0.335 0.332 0.665
Ca 0.830 0.332 0.665
Ca 0.508 0.487 0.002
Ca 0.664 0.193 0.330
Ca 0.664 0.692 0.330
Ca 0.159 0.676 0.329
Ca 0.830 0.832 0.665
Au 0.332 0.331 0.163
Au 0.331 0.829 0.163
Au 0.833 0.332 0.166
Au 0.832 0.832 0.165
F 0.672 0.658 0.164
F 0.992 0.005 0.167
F 0.931 0.701 0.367
F 0.733 0.956 0.961
F 0.284 0.459 0.061
F 0.993 0.505 0.167
F 0.672 0.159 0.164
F 0.378 0.203 0.266
F 0.188 0.438 0.352
F 0.481 0.227 0.981
F 0.658 0.451 0.348
F 0.005 0.214 0.987
F 0.969 0.902 0.834
F 0.370 0.412 0.835
F 0.284 0.956 0.060
F 0.068 0.301 0.638
F 0.600 0.816 0.700
F 0.370 0.914 0.835
F 0.969 0.399 0.834
F 0.733 0.464 0.961
F 0.484 0.725 0.979
F 0.851 0.579 0.658
F 0.002 0.713 0.984
F 0.308 0.579 0.660
F 0.299 0.245 0.496
F 0.691 0.770 0.496
F 0.601 0.378 0.700
F 0.379 0.701 0.266
F 0.931 0.204 0.367
F 0.689 0.254 0.496
F 0.301 0.758 0.496
F 0.069 0.840 0.638
F 0.805 0.082 0.666
F 0.190 0.937 0.349
F 0.361 0.083 0.666
F 0.654 0.949 0.343
Rb has 8 to 10 F at 2.76–3.34 Å (uncounted ones from 3.35); K has 6 or 8 F at 2.66–2.93 Å; Ca has 6 F at 2.19–2.39 Å; Au has 2 F at 2.03 Å.
Volume 16.59 Å³/atom. Energy +20.1 meV/atom.
By those neighbours, the Rb polyhedra share corners, edges and faces with one another and form sheets; no two K share an anion; the Ca polyhedra share corners with one another and form a three-dimensional network; no two Au share an anion. All the bonds between cations and anions together form a three-dimensional network.

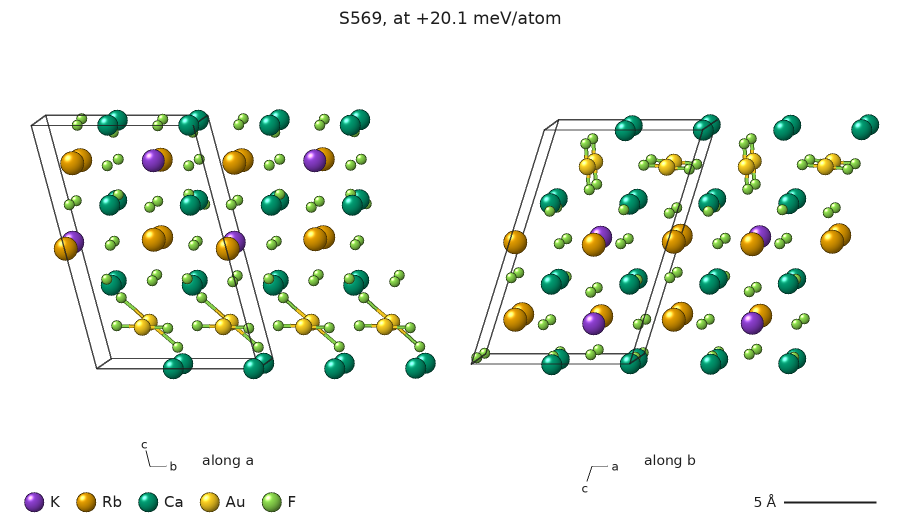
S569, at +20.1 meV/atom, seen along a (left) and along b (right), with its conventional cell outlined. The bonds of Rb, K and Ca are left out.

The lowest state's formation energy from the elements is -3.340 eV per atom. It lies at +93.3 meV/atom against the lowest mixture of the competing phases that were tried. At 0 K in this potential, KRb3Ca6Au2F18 is unstable against decomposition into CaF2, KF, KAuF4, Au and RbCaF3. In this potential, at 100, 200, 300, 450, 600, 750 and 900 K KRb3Ca6Au2F18 is unstable, and would split into Au, CaF2, KAuF4, KCaF3 and RbCaF3.
